# Field gradients at the nuclei: Zr5Se4Xe12N24Cl12, polymorph S41

The nominal charges in Zr5Se4Xe12N24Cl12 are Zr +4, Se +4, Xe +4, N -3 and Cl -1.

A nucleus with a spin above 1/2 isn't spherical, so its energy depends on its direction in the gradient of the electric field at its site. That gradient is a traceless tensor, zero at a cubic site, and comes mostly from the atom's own p and d electrons close to the nucleus. It is therefore a sensitive mark of how a site is bonded. Its principal values are ordered so that |Vxx| ≤ |Vyy| ≤ |Vzz|, and it is described by Vzz and the asymmetry η = |Vxx − Vyy|/|Vzz|. The sign of Vzz means little where η is near 1.

VASP finds the tensor from the all-electron density that the PAW method rebuilds inside each atom. The structures are held as they were relaxed in r²SCAN+rVV10, and the dispersion term, which hardly touches the density, is left out here. Each run is made in r²SCAN and again in LAK, a meta-GGA of another design, and the difference is the error bar. Each functional has its own zero of total energy, so the two energies can't be compared. The bar shows how far a value hangs on the functional, and leaves out the error of the structure, vibrations and spin–orbit coupling. Like atoms' values are averaged. A gradient under 0.005×10²¹ V/m² is within the numerical noise, and gets no η or coupling.

The coupling C_Q = eQVzz/h sets the levels of H = h C_Q [3Iz² − I(I + 1) + η(Ix² − Iy²)]/(4I(2I − 1)), whose transitions in no magnetic field are the lines of quadrupole resonance. Nuclear constants, which are inputs: ¹⁴N, spin 1, Q = 20.44 mb; ³⁵Cl, spin 3/2, Q = -81.7 mb; ⁹¹Zr, spin 5/2, Q = -176 mb; ¹³¹Xe, spin 3/2, Q = -114 mb. The usual NMR nuclei of Se have no quadrupole moment, so their gradients split no NMR line.

Polymorph S41 has the space group P1 and 57 atoms in its cell.

For reference, N2, Xe, ZrSe2Cl2, ZrCl4 and ZrNCl are relaxed in the same way and put through the same calculation. They made up the lowest mixture of competing phases at 0 K in the learned potential of the structure search. DFT may favour another mixture, so a sample that split could hold other phases, with other spectra.

## Zr5Se4Xe12N24Cl12, polymorph S41

Within 0.02 Å its space group is P1, and its cell of 57 atoms has these vectors in Å, which fix x, y and z: a₁ = (10.4466, -0.0047, -0.0174); a₂ = (1.1680, 13.2918, 0.0189); a₃ = (3.1538, 2.5657, 13.0742). Each atom's number in VASP's tables for this cell (a supercell has its own), its site and its fractional coordinates are:

```
  1 N1    0.92845 0.07536 0.87610
  2 N2    0.30245 0.68710 0.33847
  3 N3    0.10545 0.17541 0.64944
  4 N4    0.90999 0.41476 0.60615
  5 N5    0.56109 0.40286 0.13271
  6 N6    0.97690 0.21513 0.39875
  7 N7    0.06858 0.33016 0.80895
  8 N8    0.02649 0.69410 0.64440
  9 N9    0.24716 0.43293 0.35408
 10 N10   0.58305 0.06403 0.13414
 11 N11   0.28947 0.01403 0.43489
 12 N12   0.27447 0.56989 0.09174
 13 N13   0.23074 0.64468 0.10614
 14 N14   0.28612 0.35399 0.35310
 15 N15   0.64938 0.03525 0.07046
 16 N16   0.27039 0.07827 0.37473
 17 N17   0.08707 0.35145 0.87756
 18 N18   0.96575 0.29794 0.37052
 19 N19   0.62591 0.33977 0.10715
 20 N20   0.97602 0.65369 0.60303
 21 N21   0.23880 0.70797 0.40756
 22 N22   0.17256 0.21954 0.58413
 23 N23   0.84921 0.35201 0.60529
 24 N24   0.87948 0.02994 0.83834
 25 Cl1   0.42898 0.03746 0.64213
 26 Cl2   0.47048 0.67863 0.84350
 27 Cl3   0.30413 0.14468 0.86375
 28 Cl4   0.49784 0.28795 0.62590
 29 Cl5   0.40304 0.42981 0.85175
 30 Cl6   0.27532 0.51201 0.61993
 31 Cl7   0.63170 0.21296 0.85449
 32 Cl8   0.15057 0.61222 0.84368
 33 Cl9   0.02812 0.93753 0.63846
 34 Cl10  0.75251 0.10373 0.63724
 35 Cl11  0.60275 0.57409 0.61861
 36 Cl12  0.87656 0.78161 0.84837
 37 Se1   0.21465 0.88354 0.86057
 38 Se2   0.33866 0.77754 0.62136
 39 Se3   0.68920 0.83177 0.62811
 40 Se4   0.56559 0.94318 0.86386
 41 Zr1   0.51396 0.14612 0.75661
 42 Zr2   0.78024 0.92737 0.72989
 43 Zr3   0.12384 0.79078 0.75616
 44 Zr4   0.39093 0.57390 0.72255
 45 Zr5   0.45180 0.85863 0.74400
 46 Xe1   0.28867 0.93148 0.13014
 47 Xe2   0.28771 0.25957 0.11422
 48 Xe3   0.93794 0.15598 0.11447
 49 Xe4   0.92371 0.83892 0.10450
 50 Xe5   0.59489 0.69299 0.08944
 51 Xe6   0.93635 0.61394 0.36137
 52 Xe7   0.59046 0.48503 0.37266
 53 Xe8   0.96133 0.93108 0.37493
 54 Xe9   0.77350 0.50260 0.85299
 55 Xe10  0.62537 0.15765 0.37203
 56 Xe11  0.59279 0.83171 0.34978
 57 Xe12  0.93358 0.47943 0.11236
```

| Site | Atoms in the cell | Neighbours (within 1.2 times either atom's nearest, as they are or scaled by covalent radii, with no atom but hydrogen between; a cation among anions lists only those) |
| --- | --- | --- |
| N1 | 1 | 1 N at 1.10 Å; 2 Xe at 3.67–3.95 Å |
| N2 | 1 | 1 N at 1.10 Å; 4 Xe at 3.78–4.02 Å |
| N3 | 1 | 1 N at 1.10 Å |
| N4 | 1 | 1 N at 1.10 Å; 2 Xe at 3.74–3.79 Å |
| N5 | 1 | 1 N at 1.10 Å; 3 Xe at 3.65–3.83 Å |
| N6 | 1 | 1 N at 1.10 Å; 3 Xe at 3.89–4.24 Å |
| N7 | 1 | 1 N at 1.10 Å; 1 Xe at 3.69 Å |
| N8 | 1 | 1 N at 1.10 Å; 1 Zr at 2.61 Å |
| N9 | 1 | 1 N at 1.10 Å; 2 Xe at 3.79–3.87 Å |
| N10 | 1 | 1 N at 1.10 Å; 4 Xe at 3.70–3.88 Å |
| N11 | 1 | 1 N at 1.10 Å; 3 Xe at 3.93–4.00 Å |
| N12 | 1 | 1 N at 1.10 Å; 3 Xe at 3.79–4.08 Å |
| N13 | 1 | 1 N at 1.10 Å; 5 Xe at 3.86–4.07 Å |
| N14 | 1 | 1 N at 1.10 Å; 2 Xe at 3.74–3.85 Å; 1 Xe at 4.24 Å |
| N15 | 1 | 1 N at 1.10 Å; 2 Xe at 3.75–3.76 Å |
| N16 | 1 | 1 N at 1.10 Å; 4 Xe at 3.85–4.18 Å |
| N17 | 1 | 1 N at 1.10 Å; 4 Xe at 3.74–4.17 Å |
| N18 | 1 | 1 N at 1.10 Å; 4 Xe at 3.91–4.46 Å |
| N19 | 1 | 1 N at 1.10 Å; 5 Xe at 3.75–3.92 Å |
| N20 | 1 | 1 N at 1.10 Å; 2 Xe at 3.58–3.85 Å; 1 Xe at 4.33 Å |
| N21 | 1 | 1 N at 1.10 Å; 2 Xe at 3.73–4.00 Å |
| N22 | 1 | 1 N at 1.10 Å |
| N23 | 1 | 1 N at 1.10 Å |
| N24 | 1 | 1 N at 1.10 Å; 1 Zr at 2.64 Å; 1 Xe at 4.09 Å |
| Cl1 | 1 | 2 Zr at 2.52–2.67 Å; 1 Xe at 3.88 Å |
| Cl2 | 1 | 2 Zr at 2.52–2.68 Å; 2 Xe at 3.78–3.92 Å |
| Cl3 | 1 | 1 Zr at 2.34 Å; 2 Xe at 4.00–4.11 Å |
| Cl4 | 1 | 1 Zr at 2.34 Å; 2 Xe at 3.87–4.11 Å |
| Cl5 | 1 | 1 Zr at 2.34 Å; 2 Xe at 3.82–4.08 Å |
| Cl6 | 1 | 1 Zr at 2.36 Å; 1 Xe at 4.20 Å |
| Cl7 | 1 | 1 Zr at 2.36 Å; 1 Xe at 4.25 Å |
| Cl8 | 1 | 2 Zr at 2.46–2.75 Å; 2 Xe at 4.00–4.29 Å |
| Cl9 | 1 | 2 Zr at 2.55–2.61 Å; 1 Xe at 3.85 Å |
| Cl10 | 1 | 2 Zr at 2.46–2.73 Å; 1 Xe at 4.05 Å |
| Cl11 | 1 | 1 Zr at 2.34 Å; 2 Xe at 3.83–3.93 Å; 1 Xe at 4.50 Å |
| Cl12 | 1 | 2 Zr at 2.55–2.60 Å; 3 Xe at 3.89–3.95 Å |
| Se1 | 1 | 2 Zr at 2.46–2.66 Å; 2 Xe at 3.95–4.12 Å |
| Se2 | 1 | 3 Zr at 2.58–2.85 Å; 1 Xe at 4.01 Å |
| Se3 | 1 | 2 Zr at 2.46–2.66 Å; 2 Xe at 4.01–4.16 Å |
| Se4 | 1 | 3 Zr at 2.58–2.87 Å; 2 Xe at 4.09 Å |
| Zr1 | 1 | 5 Cl at 2.34–2.73 Å |
| Zr2 | 1 | 3 Cl at 2.46–2.61 Å; 1 N at 2.64 Å |
| Zr3 | 1 | 3 Cl at 2.46–2.60 Å; 1 N at 2.61 Å |
| Zr4 | 1 | 5 Cl at 2.34–2.75 Å |
| Zr5 | 1 | 2 Cl at 2.52 Å |
| Xe1 | 1 | 4 N at 3.70–4.18 Å; 1 Cl at 4.11 Å |
| Xe2 | 1 | 8 N at 3.65–4.35 Å; 2 Cl at 3.82–4.00 Å |
| Xe3 | 1 | 5 N at 3.67–4.24 Å |
| Xe4 | 1 | 4 N at 3.75–4.09 Å; 1 Cl at 3.89 Å |
| Xe5 | 1 | 4 N at 3.83–4.02 Å; 2 Cl at 3.92–3.94 Å |
| Xe6 | 1 | 6 N at 3.58–4.18 Å |
| Xe7 | 1 | 4 N at 3.76–3.90 Å; 3 Cl at 3.83–4.20 Å; 1 N at 4.46 Å |
| Xe8 | 1 | 1 Cl at 3.85 Å; 5 N at 3.89–4.33 Å |
| Xe9 | 1 | 5 N at 3.69–3.85 Å; 6 Cl at 3.78–4.29 Å |
| Xe10 | 1 | 6 N at 3.85–4.24 Å; 3 Cl at 3.88–4.11 Å |
| Xe11 | 1 | 3 N at 3.78–3.93 Å; 1 Cl at 4.50 Å |
| Xe12 | 1 | 5 N at 3.79–3.94 Å; 1 Cl at 4.00 Å |

The main run is in r²SCAN, on a 3×2×2 mesh of k-points. Its settings, its last cycles and its gradients are:

```
ENCUT = 600
LASPH = True
EDIFF = 1.14e-05
ISMEAR = 0
SIGMA = 0.03
METAGGA = R2SCAN
LEFG = True

       N       E                     dE             d eps       ncg     rms          rms(c)
DAV:   9    -0.799120535948E+03    0.24551E-04   -0.84597E-05  4600   0.266E-02    0.100E-02
DAV:  10    -0.799120506251E+03    0.29697E-04   -0.42405E-05  3824   0.290E-02    0.697E-03
DAV:  11    -0.799120509922E+03   -0.36704E-05   -0.68907E-05  3808   0.164E-02
   1 F= -.79912051E+03 E0= -.79912051E+03  d E =-.139280E-41

Electric field gradients (V/A^2)
---------------------------------------------------------------------
 ion       V_xx      V_yy      V_zz      V_xy      V_xz      V_yz
---------------------------------------------------------------------
   1      -9.341   -13.080    22.421   -69.483   -49.066   -51.244
   2      31.441    27.985   -59.426    27.584    54.402   -58.885
   3      14.517    32.067   -46.585   -32.072    65.771    50.450
   4     -14.759   -42.591    57.350   -84.423    -1.247    -1.556
   5      18.156   -59.178    41.022    67.311    25.210   -43.124
   6      55.368   -93.088    37.720    15.963    -5.565    53.633
   7      29.721    27.131   -56.852   -27.814   -54.839   -58.466
   8     -11.092    -1.264    12.356   -52.366   -43.968   -40.760
   9      43.652   -99.707    56.054    46.538     0.435    -2.336
  10      27.201    14.880   -42.081    36.131    54.318   -64.671
  11      42.385   -12.235   -30.151    30.777   -34.940    77.482
  12      42.268   -94.653    52.386    47.840     8.842   -28.039
  13      41.666   -93.596    51.930    47.085     8.776   -27.828
  14      43.053  -100.894    57.841    46.729     0.597    -2.122
  15      26.610    14.644   -41.255    34.968    53.878   -63.944
  16      43.355   -12.601   -30.754    31.542   -35.345    79.081
  17      30.179    26.971   -57.150   -28.016   -55.742   -58.911
  18      55.223   -93.420    38.197    15.975    -5.391    53.975
  19      17.778   -59.043    41.265    66.809    24.690   -43.527
  20     -13.317    -2.232    15.549   -66.048   -55.702   -51.726
  21      31.326    27.081   -58.407    26.830    53.922   -57.504
  22      15.255    31.682   -46.937   -33.006    66.995    50.812
  23     -14.516   -42.341    56.857   -84.512    -1.465    -1.305
  24      -7.569   -10.337    17.906   -55.913   -38.994   -40.789
  25     -34.704    42.268    -7.564    25.632    41.404    -5.182
  26     -38.527    41.537    -3.010    26.652    41.815    -2.804
  27      18.467   -16.805    -1.662   -11.498   -32.120     6.425
  28     -18.735    16.849     1.886   -11.349     9.135   -35.428
  29     -18.787    18.865    -0.078    -9.695    11.053   -35.410
  30       0.922     1.459    -2.382    23.814    26.122    21.856
  31       1.974     4.129    -6.103    25.402    24.843    21.122
  32      -4.989    13.165    -8.175   -38.850   -36.474   -26.845
  33      23.228   -15.718    -7.510   -36.262   -13.455   -30.663
  34      -3.578     8.709    -5.131   -42.052   -35.201   -27.875
  35      18.607   -14.220    -4.387   -12.051   -32.399     5.869
  36      21.795   -16.085    -5.710   -36.633   -13.310   -29.213
  37       9.177   -19.432    10.255   -31.849   -32.691   -10.386
  38       2.711    16.269   -18.980     0.583    14.227   -38.647
  39      10.084   -19.499     9.415   -32.333   -31.424   -10.776
  40      -1.819    15.797   -13.978    -0.703    17.564   -43.528
  41      -6.546    41.150   -34.604   -22.856   -12.279    29.664
  42     -11.090     2.369     8.721     4.688     9.033    14.134
  43     -10.223     0.975     9.248     2.180     8.073    10.173
  44      -3.884    37.801   -33.917   -18.411   -14.562    33.939
  45     -13.488     7.321     6.168    -0.440    23.987   -20.834
  46      -2.520   -10.549    13.069    -5.780     1.818     5.529
  47       1.608     7.549    -9.157   -14.503    -9.350    12.078
  48     -13.058     6.754     6.304    -2.908     4.415     2.913
  49     -14.977     6.201     8.776    -1.819     1.336    -0.129
  50      -7.558     3.826     3.731    -6.248     2.493    -1.971
  51      -3.613     6.965    -3.352    -2.831    -3.992    -0.121
  52      -0.532    12.198   -11.667   -13.508    -4.667     0.638
  53      -1.930    -1.756     3.686    -7.977     2.938    -4.073
  54     -11.301     7.864     3.437    13.035   -11.866    -5.658
  55       3.774     6.227   -10.001    -0.758     2.114    -8.029
  56      -2.569    -1.610     4.179    -2.442     1.917    -0.678
  57      -1.998     9.559    -7.561    -0.999    -0.198   -12.404
```

For an error bar it is repeated in LAK, on a 3×2×2 mesh of k-points. Its settings, its last cycles and its gradients are:

```
ENCUT = 600
LASPH = True
EDIFF = 1.14e-05
ISMEAR = 0
SIGMA = 0.03
METAGGA = LAK
LEFG = True

       N       E                     dE             d eps       ncg     rms          rms(c)
DAV:   9     0.328892052862E+03    0.92986E-04   -0.64475E-05  4616   0.361E-02    0.104E-02
DAV:  10     0.328892095207E+03    0.42346E-04   -0.10711E-04  4528   0.323E-02    0.902E-03
DAV:  11     0.328892085060E+03   -0.10147E-04   -0.87957E-05  4000   0.194E-02
   1 F= 0.32889209E+03 E0= 0.32889209E+03  d E =-.359459E-29

Electric field gradients (V/A^2)
---------------------------------------------------------------------
 ion       V_xx      V_yy      V_zz      V_xy      V_xz      V_yz
---------------------------------------------------------------------
   1      -9.160   -12.741    21.901   -68.082   -48.039   -50.062
   2      30.560    27.050   -57.610    26.845    52.965   -57.379
   3      14.280    31.123   -45.403   -31.182    63.873    49.045
   4     -14.419   -41.523    55.942   -82.135    -1.190    -1.447
   5      17.519   -57.424    39.905    65.575    24.459   -41.952
   6      53.888   -90.421    36.533    15.545    -5.457    52.040
   7      28.869    26.344   -55.213   -27.109   -53.398   -56.928
   8     -10.757    -1.428    12.184   -51.225   -43.098   -40.137
   9      42.608   -97.081    54.473    45.316     0.469    -2.287
  10      26.476    14.449   -40.926    35.194    52.922   -62.947
  11      41.083   -11.683   -29.400    29.963   -34.064    75.289
  12      41.103   -92.168    51.065    46.655     8.567   -27.286
  13      40.533   -91.106    50.573    45.760     8.545   -26.972
  14      41.918   -98.236    56.318    45.543     0.520    -2.004
  15      25.894    14.160   -40.054    33.977    52.379   -62.178
  16      42.231   -12.275   -29.956    30.763   -34.491    76.925
  17      29.229    26.354   -55.583   -27.243   -54.276   -57.355
  18      53.741   -91.076    37.335    15.633    -5.182    52.647
  19      17.482   -57.740    40.259    64.975    24.056   -42.406
  20     -12.864    -2.252    15.117   -64.780   -54.520   -50.532
  21      30.570    26.223   -56.794    26.133    52.424   -55.965
  22      14.867    30.727   -45.593   -32.230    65.254    49.520
  23     -14.149   -41.062    55.211   -82.319    -1.439    -1.292
  24      -7.455   -10.018    17.472   -54.688   -38.335   -40.059
  25     -32.924    40.204    -7.281    23.392    39.601    -5.632
  26     -37.068    39.570    -2.502    24.946    39.674    -3.513
  27      19.031   -18.208    -0.823   -11.156   -32.689     6.235
  28     -18.817    15.976     2.841   -11.084     9.013   -35.760
  29     -19.210    18.161     1.049    -9.508    10.891   -35.658
  30       1.679     0.141    -1.820    23.808    26.402    21.608
  31       2.789     2.821    -5.609    25.657    25.153    21.088
  32      -5.548    13.101    -7.553   -36.374   -33.858   -26.260
  33      21.391   -14.317    -7.074   -33.845   -12.196   -28.710
  34      -4.094     8.564    -4.471   -39.533   -32.774   -27.321
  35      19.247   -15.349    -3.898   -11.927   -33.355     5.555
  36      20.106   -14.594    -5.512   -34.373   -11.947   -27.362
  37       6.322   -18.957    12.635   -28.682   -30.145    -2.325
  38       2.519    11.507   -14.026     1.278    11.464   -33.648
  39       7.311   -18.703    11.391   -28.908   -28.989    -2.085
  40      -1.574    10.906    -9.332     0.194    14.624   -37.946
  41      -5.475    38.390   -32.914   -21.837   -12.808    30.195
  42     -12.966     3.349     9.616     7.266    11.349    17.918
  43     -11.671     1.723     9.948     4.554    10.331    13.779
  44      -2.340    34.936   -32.597   -17.409   -15.300    34.391
  45     -17.833     9.055     8.778    -2.558    23.695   -21.311
  46      -3.287    -9.146    12.433    -5.690     2.847     4.522
  47       0.308     8.995    -9.304   -16.312    -9.944    12.719
  48     -13.834     6.845     6.988    -3.515     4.427     3.423
  49     -14.581     8.595     5.986    -3.523     2.456    -1.326
  50      -6.770     4.293     2.478    -6.702     2.294    -0.782
  51      -3.383     6.960    -3.577    -3.580    -5.222    -0.146
  52      -0.537    13.698   -13.161   -14.509    -5.107     1.078
  53       0.069     0.304    -0.374    -8.850     3.655    -4.828
  54     -13.099     8.379     4.721    14.327   -14.164    -5.686
  55       4.401     7.432   -11.832    -0.012     3.011    -8.455
  56      -2.869     0.488     2.380    -2.619     3.162    -1.762
  57      -1.143    10.369    -9.225    -0.824    -0.888   -13.029
```

At Zr1, atom 41 of the table, the tensor's principal values are -15.73, -45.38 and 61.10 V/Å². As 1 V/Å² is 10²⁰ V/m², Vzz = 6.110×10²¹ V/m², and η = |-1.573 − (-4.538)|/6.110 = 0.49. Its coupling is C_Q = eQVzz/h = 0.02418 × (-176) × (6.110) = -26.003 MHz.

| Site | Atoms | Vzz (10²¹ V/m²) | η |
| --- | --- | --- | --- |
| N1 | 1 | -11.686 ± 0.248 | 0.01 ± <0.01 |
| N2 | 1 | -11.454 ± 0.312 | 0.01 ± <0.01 |
| N3 | 1 | -11.316 ± 0.317 | 0.00 ± <0.01 |
| N4 | 1 | -11.426 ± 0.302 | 0.00 ± <0.01 |
| N5 | 1 | -11.421 ± 0.312 | 0.00 ± <0.01 |
| N6 | 1 | -11.395 ± 0.328 | 0.00 ± <0.01 |
| N7 | 1 | -11.328 ± 0.304 | 0.01 ± <0.01 |
| N8 | 1 | -9.292 ± 0.181 | 0.01 ± <0.01 |
| N9 | 1 | -11.352 ± 0.300 | 0.01 ± <0.01 |
| N10 | 1 | -11.433 ± 0.301 | 0.01 ± <0.01 |
| N11 | 1 | -11.313 ± 0.316 | 0.01 ± <0.01 |
| N12 | 1 | -11.488 ± 0.298 | 0.00 ± <0.01 |
| N13 | 1 | -11.352 ± 0.310 | 0.01 ± <0.01 |
| N14 | 1 | -11.476 ± 0.300 | 0.01 ± <0.01 |
| N15 | 1 | -11.270 ± 0.315 | 0.00 ± <0.01 |
| N16 | 1 | -11.541 ± 0.305 | 0.00 ± <0.01 |
| N17 | 1 | -11.439 ± 0.306 | 0.01 ± <0.01 |
| N18 | 1 | -11.440 ± 0.286 | 0.01 ± <0.01 |
| N19 | 1 | -11.384 ± 0.291 | 0.01 ± <0.01 |
| N20 | 1 | -11.749 ± 0.247 | 0.01 ± <0.01 |
| N21 | 1 | -11.253 ± 0.306 | 0.01 ± <0.01 |
| N22 | 1 | -11.477 ± 0.299 | 0.01 ± <0.01 |
| N23 | 1 | -11.410 ± 0.306 | 0.01 ± <0.01 |
| N24 | 1 | -9.347 ± 0.185 | 0.01 ± <0.01 |
| Cl1 | 1 | -6.982 ± 0.341 | 0.47 ± 0.02 |
| Cl2 | 1 | -7.128 ± 0.333 | 0.46 ± 0.02 |
| Cl3 | 1 | +4.484 ± 0.094 | 0.15 ± 0.03 |
| Cl4 | 1 | +4.872 ± 0.006 | 0.10 ± <0.01 |
| Cl5 | 1 | +4.912 ± 0.011 | 0.16 ± 0.01 |
| Cl6 | 1 | +4.793 ± 0.006 | 0.12 ± 0.02 |
| Cl7 | 1 | +4.799 ± 0.034 | 0.14 ± 0.02 |
| Cl8 | 1 | -6.932 ± 0.385 | 0.27 ± 0.01 |
| Cl9 | 1 | -5.894 ± 0.414 | 0.54 ± 0.01 |
| Cl10 | 1 | -7.066 ± 0.372 | 0.28 ± 0.02 |
| Cl11 | 1 | +4.447 ± 0.125 | 0.25 ± 0.01 |
| Cl12 | 1 | -5.790 ± 0.402 | 0.54 ± 0.01 |
| Se1 | 1 | -5.238 ± 0.716 | 0.78 ± 0.19 |
| Se2 | 1 | -4.691 ± 0.719 | 0.81 ± 0.02 |
| Se3 | 1 | -5.226 ± 0.785 | 0.75 ± 0.22 |
| Se4 | 1 | +4.928 ± 0.732 | 1.00 ± <0.01 |
| Zr1 | 1 | +6.110 ± 0.200 | 0.49 ± 0.02 |
| Zr2 | 1 | +2.297 ± 0.597 | 0.28 ± 0.05 |
| Zr3 | 1 | +1.831 ± 0.535 | 0.46 ± 0.11 |
| Zr4 | 1 | +5.937 ± 0.186 | 0.64 ± 0.05 |
| Zr5 | 1 | +3.448 ± 0.256 | 0.93 ± 0.10 |
| Xe1 | 1 | -1.476 ± 0.105 | 0.94 ± 0.03 |
| Xe2 | 1 | +2.601 ± 0.243 | 0.22 ± 0.08 |
| Xe3 | 1 | -1.458 ± 0.092 | 0.30 ± 0.04 |
| Xe4 | 1 | -1.520 ± 0.014 | 0.17 ± 0.12 |
| Xe5 | 1 | -1.048 ± 0.031 | 0.59 ± 0.02 |
| Xe6 | 1 | -0.779 ± 0.135 | 0.99 ± 0.18 |
| Xe7 | 1 | +2.105 ± 0.205 | 0.37 ± <0.01 |
| Xe8 | 1 | +1.003 ± 0.193 | 0.97 ± 0.50 |
| Xe9 | 1 | +2.119 ± 0.307 | 0.98 ± 0.04 |
| Xe10 | 1 | -1.346 ± 0.195 | 0.47 ± 0.07 |
| Xe11 | 1 | +0.496 ± 0.047 | 0.90 ± 0.09 |
| Xe12 | 1 | +1.610 ± 0.078 | 0.75 ± 0.12 |

| Site | Nucleus | C_Q (MHz) | Lines with no applied or hyperfine field (MHz) |
| --- | --- | --- | --- |
| N1 | ¹⁴N | -5.78 ± 0.12 | 4.32, 4.34 |
| N2 | ¹⁴N | -5.66 ± 0.15 | 4.24, 4.26 |
| N3 | ¹⁴N | -5.59 ± 0.16 | 4.19, 4.20 |
| N4 | ¹⁴N | -5.65 ± 0.15 | 4.23, 4.24 |
| N5 | ¹⁴N | -5.64 ± 0.15 | 4.23, 4.24 |
| N6 | ¹⁴N | -5.63 ± 0.16 | 4.22, 4.23 |
| N7 | ¹⁴N | -5.60 ± 0.15 | 4.19, 4.21 |
| N8 | ¹⁴N | -4.59 ± 0.09 | 3.43, 3.46 |
| N9 | ¹⁴N | -5.61 ± 0.15 | 4.19, 4.23 |
| N10 | ¹⁴N | -5.65 ± 0.15 | 4.22, 4.25 |
| N11 | ¹⁴N | -5.59 ± 0.16 | 4.18, 4.20 |
| N12 | ¹⁴N | -5.68 ± 0.15 | 4.26, 4.26 |
| N13 | ¹⁴N | -5.61 ± 0.15 | 4.20, 4.22 |
| N14 | ¹⁴N | -5.67 ± 0.15 | 4.24, 4.27 |
| N15 | ¹⁴N | -5.57 ± 0.16 | 4.17, 4.18 |
| N16 | ¹⁴N | -5.70 ± 0.15 | 4.27, 4.28 |
| N17 | ¹⁴N | -5.65 ± 0.15 | 4.23, 4.25 |
| N18 | ¹⁴N | -5.65 ± 0.14 | 4.23, 4.25 |
| N19 | ¹⁴N | -5.63 ± 0.14 | 4.20, 4.24 |
| N20 | ¹⁴N | -5.81 ± 0.12 | 4.35, 4.36 |
| N21 | ¹⁴N | -5.56 ± 0.15 | 4.16, 4.18 |
| N22 | ¹⁴N | -5.67 ± 0.15 | 4.24, 4.27 |
| N23 | ¹⁴N | -5.64 ± 0.15 | 4.22, 4.24 |
| N24 | ¹⁴N | -4.62 ± 0.09 | 3.45, 3.48 |
| Cl1 | ³⁵Cl | +13.79 ± 0.67 | 7.14 |
| Cl2 | ³⁵Cl | +14.08 ± 0.66 | 7.28 |
| Cl3 | ³⁵Cl | -8.86 ± 0.19 | 4.44 |
| Cl4 | ³⁵Cl | -9.63 ± 0.01 | 4.82 |
| Cl5 | ³⁵Cl | -9.70 ± 0.02 | 4.87 |
| Cl6 | ³⁵Cl | -9.47 ± 0.01 | 4.75 |
| Cl7 | ³⁵Cl | -9.48 ± 0.07 | 4.75 |
| Cl8 | ³⁵Cl | +13.69 ± 0.76 | 6.93 |
| Cl9 | ³⁵Cl | +11.64 ± 0.82 | 6.10 |
| Cl10 | ³⁵Cl | +13.96 ± 0.73 | 7.07 |
| Cl11 | ³⁵Cl | -8.79 ± 0.25 | 4.44 |
| Cl12 | ³⁵Cl | +11.44 ± 0.79 | 5.99 |
| Zr1 | ⁹¹Zr | -26.00 ± 0.85 | 4.79, 7.48 |
| Zr2 | ⁹¹Zr | -9.77 ± 2.54 | 1.58, 2.89 |
| Zr3 | ⁹¹Zr | -7.79 ± 2.28 | 1.41, 2.25 |
| Zr4 | ⁹¹Zr | -25.26 ± 0.79 | 5.19, 7.10 |
| Zr5 | ⁹¹Zr | -14.68 ± 1.09 | 3.69, 3.93 |
| Xe1 | ¹³¹Xe | +4.07 ± 0.29 | 2.31 |
| Xe2 | ¹³¹Xe | -7.17 ± 0.67 | 3.61 |
| Xe3 | ¹³¹Xe | +4.02 ± 0.25 | 2.04 |
| Xe4 | ¹³¹Xe | +4.19 ± 0.04 | 2.11 |
| Xe5 | ¹³¹Xe | +2.89 ± 0.08 | 1.53 |
| Xe6 | ¹³¹Xe | +2.15 ± 0.37 | 1.24 |
| Xe7 | ¹³¹Xe | -5.80 ± 0.57 | 2.97 |
| Xe8 | ¹³¹Xe | -2.77 ± 0.53 | 1.58 |
| Xe9 | ¹³¹Xe | -5.84 ± 0.85 | 3.35 |
| Xe10 | ¹³¹Xe | +3.71 ± 0.54 | 1.92 |
| Xe11 | ¹³¹Xe | -1.37 ± 0.13 | 0.77 |
| Xe12 | ¹³¹Xe | -4.44 ± 0.21 | 2.42 |

## N2, a competing phase

Within 0.02 Å its space group is Pa-3, and its cell of 8 atoms has these vectors in Å, which fix x, y and z: a₁ = (5.4785, 0.0000, 0.0000); a₂ = (0.0000, 5.4785, 0.0000); a₃ = (0.0000, 0.0000, 5.4785). Each atom's number in VASP's tables for this cell (a supercell has its own), its site and its fractional coordinates are:

```
  1 N1    0.55780 0.55780 0.55780
  2 N1    0.94220 0.44220 0.05780
  3 N1    0.05780 0.94220 0.44220
  4 N1    0.44220 0.05780 0.94220
  5 N1    0.44220 0.44220 0.44220
  6 N1    0.05780 0.55780 0.94220
  7 N1    0.94220 0.05780 0.55780
  8 N1    0.55780 0.94220 0.05780
```

| Site | Atoms in the cell | Neighbours (within 1.2 times either atom's nearest, as they are or scaled by covalent radii, with no atom but hydrogen between; a cation among anions lists only those) |
| --- | --- | --- |
| N1 | 8 | 1 N at 1.10 Å |

The main run is in r²SCAN, on a 4×4×4 mesh of k-points. Its settings, its last cycles and its gradients are:

```
ENCUT = 600
LASPH = True
EDIFF = 1.6e-06
ISMEAR = 0
SIGMA = 0.03
METAGGA = R2SCAN
LEFG = True

       N       E                     dE             d eps       ncg     rms          rms(c)
DAV:   5    -0.736827284452E+02   -0.23296E-04   -0.27181E-05   844   0.475E-02    0.589E-03
DAV:   6    -0.736827329568E+02   -0.45116E-05   -0.37378E-06   684   0.220E-02    0.277E-03
DAV:   7    -0.736827333098E+02   -0.35304E-06   -0.44470E-07   364   0.990E-03
   1 F= -.73682733E+02 E0= -.73682733E+02  d E =-.120035E-10

Electric field gradients (V/A^2)
---------------------------------------------------------------------
 ion       V_xx      V_yy      V_zz      V_xy      V_xz      V_yz
---------------------------------------------------------------------
   1       0.000     0.000    -0.000   -56.906   -56.906   -56.906
   2      -0.000    -0.000     0.000   -56.906    56.906    56.906
   3       0.000    -0.000    -0.000    56.906    56.906   -56.906
   4      -0.000     0.000    -0.000    56.906   -56.906    56.906
   5      -0.000    -0.000     0.000   -56.906   -56.906   -56.906
   6       0.000     0.000    -0.000   -56.906    56.906    56.906
   7      -0.000     0.000     0.000    56.906    56.906   -56.906
   8       0.000    -0.000    -0.000    56.906   -56.906    56.906
```

For an error bar it is repeated in LAK, on a 4×4×4 mesh of k-points. Its settings, its last cycles and its gradients are:

```
ENCUT = 600
LASPH = True
EDIFF = 1.6e-06
ISMEAR = 0
SIGMA = 0.03
METAGGA = LAK
LEFG = True

       N       E                     dE             d eps       ncg     rms          rms(c)
DAV:   5    -0.672371339915E+02   -0.84868E-04   -0.74128E-04   772   0.266E-01    0.110E-02
DAV:   6    -0.672371326613E+02    0.13302E-05   -0.26551E-05   904   0.513E-02    0.721E-03
DAV:   7    -0.672371321745E+02    0.48675E-06   -0.37775E-06   644   0.190E-02
   1 F= -.67237132E+02 E0= -.67237132E+02  d E =-.402657E-11

Electric field gradients (V/A^2)
---------------------------------------------------------------------
 ion       V_xx      V_yy      V_zz      V_xy      V_xz      V_yz
---------------------------------------------------------------------
   1       0.000     0.000    -0.000   -55.359   -55.359   -55.359
   2      -0.000    -0.000     0.000   -55.359    55.359    55.359
   3       0.000    -0.000    -0.000    55.359    55.359   -55.359
   4      -0.000     0.000    -0.000    55.359   -55.359    55.359
   5      -0.000    -0.000     0.000   -55.359   -55.359   -55.359
   6       0.000     0.000    -0.000   -55.359    55.359    55.359
   7      -0.000     0.000     0.000    55.359    55.359   -55.359
   8       0.000    -0.000    -0.000    55.359   -55.359    55.359
```

At N1, atom 1 of the table, the tensor's principal values are 56.91, 56.91 and -113.81 V/Å². As 1 V/Å² is 10²⁰ V/m², Vzz = -11.381×10²¹ V/m², and η = |5.691 − (5.691)|/11.381 = 0.00. Its coupling is C_Q = eQVzz/h = 0.02418 × (20.44) × (-11.381) = -5.625 MHz.

| Site | Atoms | Vzz (10²¹ V/m²) | η |
| --- | --- | --- | --- |
| N1 | 8 | -11.381 ± 0.309 | 0.00 ± <0.01 |

| Site | Nucleus | C_Q (MHz) | Lines with no applied or hyperfine field (MHz) |
| --- | --- | --- | --- |
| N1 | ¹⁴N | -5.63 ± 0.15 | 4.22, 4.22 |

## Xe, a competing phase

Within 0.02 Å its space group is Fm-3m, and its cell of 1 atom has these vectors in Å, which fix x, y and z: a₁ = (0.0000, 3.0654, 3.0654); a₂ = (3.0654, 0.0000, 3.0654); a₃ = (3.0654, 3.0654, 0.0000). Each atom's number in VASP's tables for this cell (a supercell has its own), its site and its fractional coordinates are:

```
  1 Xe1   0.50000 0.50000 0.50000
```

| Site | Atoms in the cell | Neighbours (within 1.2 times either atom's nearest, as they are or scaled by covalent radii, with no atom but hydrogen between; a cation among anions lists only those) |
| --- | --- | --- |
| Xe1 | 1 | 12 Xe at 4.34 Å |

The main run is in r²SCAN, on a 7×7×7 mesh of k-points. Its settings, its last cycles and its gradients are:

```
ENCUT = 600
LASPH = True
EDIFF = 2e-07
ISMEAR = 0
SIGMA = 0.03
METAGGA = R2SCAN
LEFG = True

       N       E                     dE             d eps       ncg     rms          rms(c)
DAV:   4    -0.238501704698E+02   -0.28590E-05   -0.45844E-05  1040   0.239E-02    0.213E-02
DAV:   5    -0.238501741108E+02   -0.36410E-05   -0.26557E-06   880   0.962E-03    0.441E-03
DAV:   6    -0.238501739600E+02    0.15081E-06   -0.19114E-08  1072   0.802E-04
   1 F= -.23850174E+02 E0= -.23850174E+02  d E =-.112062E-10

Electric field gradients (V/A^2)
---------------------------------------------------------------------
 ion       V_xx      V_yy      V_zz      V_xy      V_xz      V_yz
---------------------------------------------------------------------
   1       0.000     0.000    -0.000    -0.000    -0.000    -0.000
```

For an error bar it is repeated in LAK, on a 7×7×7 mesh of k-points. Its settings, its last cycles and its gradients are:

```
ENCUT = 600
LASPH = True
EDIFF = 2e-07
ISMEAR = 0
SIGMA = 0.03
METAGGA = LAK
LEFG = True

       N       E                     dE             d eps       ncg     rms          rms(c)
DAV:   6     0.361127428497E+02    0.21568E-05   -0.53217E-07  1072   0.517E-03    0.475E-04
DAV:   7     0.361127434285E+02    0.57881E-06   -0.15607E-08   992   0.853E-04    0.102E-04
DAV:   8     0.361127433687E+02   -0.59840E-07   -0.20385E-08   880   0.725E-04
   1 F= 0.36112743E+02 E0= 0.36112743E+02  d E =-.194385E-18

Electric field gradients (V/A^2)
---------------------------------------------------------------------
 ion       V_xx      V_yy      V_zz      V_xy      V_xz      V_yz
---------------------------------------------------------------------
   1       0.000     0.000    -0.000    -0.000    -0.000    -0.000
```

Every gradient is under 0.005×10²¹ V/m², which is the numerical noise.

| Site | Atoms | Vzz (10²¹ V/m²) | η |
| --- | --- | --- | --- |
| Xe1 | 1 | +0.000 ± <0.001 | none |

## ZrSe2Cl2, a competing phase

Within 0.02 Å its space group is P-1, and its cell of 10 atoms has these vectors in Å, which fix x, y and z: a₁ = (6.4827, 0.0014, -0.0196); a₂ = (-3.2288, 6.1060, 0.0123); a₃ = (-2.6206, -1.5739, 6.4551). Each atom's number in VASP's tables for this cell (a supercell has its own), its site and its fractional coordinates are:

```
  1 Cl1   0.65566 0.48762 0.23004
  2 Cl1   0.34434 0.51238 0.76996
  3 Cl2   0.22354 0.62904 0.23060
  4 Cl2   0.77646 0.37096 0.76940
  5 Se1   0.17540 0.08485 0.33002
  6 Se1   0.82460 0.91515 0.66998
  7 Se2   0.22885 0.96593 0.87178
  8 Se2   0.77115 0.03407 0.12822
  9 Zr1   0.85412 0.71072 0.00005
 10 Zr1   0.14588 0.28928 0.99995
```

| Site | Atoms in the cell | Neighbours (within 1.2 times either atom's nearest, as they are or scaled by covalent radii, with no atom but hydrogen between; a cation among anions lists only those) |
| --- | --- | --- |
| Cl1 | 2 | 2 Zr at 2.56–2.67 Å |
| Cl2 | 2 | 2 Zr at 2.57–2.67 Å |
| Se1 | 2 | 1 Se at 2.32 Å; 2 Zr at 2.77 Å |
| Se2 | 2 | 1 Se at 2.32 Å; 2 Zr at 2.74–2.75 Å |
| Zr1 | 2 | 4 Cl at 2.56–2.67 Å |

The main run is in r²SCAN, on a 5×4×4 mesh of k-points. Its settings, its last cycles and its gradients are:

```
ENCUT = 600
LASPH = True
EDIFF = 2e-06
ISMEAR = 0
SIGMA = 0.03
METAGGA = R2SCAN
LEFG = True

       N       E                     dE             d eps       ncg     rms          rms(c)
DAV:   6    -0.145966456037E+03    0.37849E-04   -0.20476E-04  5016   0.858E-02    0.122E-02
DAV:   7    -0.145966458955E+03   -0.29177E-05   -0.20306E-05  4912   0.256E-02    0.597E-03
DAV:   8    -0.145966458752E+03    0.20257E-06   -0.18001E-06  3112   0.105E-02
   1 F= -.14596646E+03 E0= -.14596646E+03  d E =-.432994E-30

Electric field gradients (V/A^2)
---------------------------------------------------------------------
 ion       V_xx      V_yy      V_zz      V_xy      V_xz      V_yz
---------------------------------------------------------------------
   1      10.904    -1.811    -9.093    66.274    17.241    -8.687
   2      10.904    -1.811    -9.093    66.274    17.241    -8.687
   3      10.806    -3.728    -7.078   -67.634    19.045    11.495
   4      10.806    -3.728    -7.078   -67.634    19.045    11.495
   5     337.543  -231.021  -106.522     0.047   260.442    -0.142
   6     337.543  -231.021  -106.522     0.047   260.442    -0.142
   7     148.645  -250.532   101.887     0.296   346.023    -1.971
   8     148.645  -250.532   101.887     0.296   346.023    -1.971
   9     -16.859    17.045    -0.186     0.115     8.542     0.630
  10     -16.859    17.045    -0.186     0.115     8.542     0.630
```

For an error bar it is repeated in LAK, on a 5×4×4 mesh of k-points. Its settings, its last cycles and its gradients are:

```
ENCUT = 600
LASPH = True
EDIFF = 2e-06
ISMEAR = 0
SIGMA = 0.03
METAGGA = LAK
LEFG = True

       N       E                     dE             d eps       ncg     rms          rms(c)
DAV:   7     0.748015398564E+02   -0.61538E-04   -0.22782E-04  5640   0.809E-02    0.243E-02
DAV:   8     0.748015582068E+02    0.18350E-04   -0.91480E-05  6368   0.590E-02    0.119E-02
DAV:   9     0.748015580997E+02   -0.10710E-06   -0.18817E-05  4232   0.270E-02
   1 F= 0.74801558E+02 E0= 0.74801558E+02  d E =-.320901E-45

Electric field gradients (V/A^2)
---------------------------------------------------------------------
 ion       V_xx      V_yy      V_zz      V_xy      V_xz      V_yz
---------------------------------------------------------------------
   1       9.917    -2.662    -7.255    62.278    15.827    -9.611
   2       9.917    -2.662    -7.255    62.278    15.827    -9.611
   3       9.656    -4.340    -5.316   -63.508    16.573    11.644
   4       9.656    -4.340    -5.316   -63.508    16.573    11.644
   5     334.745  -229.586  -105.159    -0.739   255.175     0.291
   6     334.745  -229.586  -105.159    -0.739   255.175     0.291
   7     142.457  -248.425   105.968    -0.139   337.610    -1.104
   8     142.457  -248.425   105.968    -0.139   337.610    -1.104
   9     -14.445    13.758     0.687     0.141    10.663     0.735
  10     -14.445    13.758     0.687     0.141    10.663     0.735
```

At Zr1, atom 9 of the table, the tensor's principal values are 3.38, 17.07 and -20.46 V/Å². As 1 V/Å² is 10²⁰ V/m², Vzz = -2.046×10²¹ V/m², and η = |0.338 − (1.707)|/2.046 = 0.67. Its coupling is C_Q = eQVzz/h = 0.02418 × (-176) × (-2.046) = 8.707 MHz.

| Site | Atoms | Vzz (10²¹ V/m²) | η |
| --- | --- | --- | --- |
| Cl1 | 2 | +7.174 ± 0.512 | 0.89 ± 0.05 |
| Cl2 | 2 | +7.212 ± 0.461 | 0.98 ± <0.01 |
| Se1 | 2 | +45.775 ± 0.607 | 0.01 ± 0.01 |
| Se2 | 2 | +47.208 ± 0.976 | 0.06 ± 0.01 |
| Zr1 | 2 | -2.046 ± 0.050 | 0.67 ± 0.28 |

| Site | Nucleus | C_Q (MHz) | Lines with no applied or hyperfine field (MHz) |
| --- | --- | --- | --- |
| Cl1 | ³⁵Cl | -14.17 ± 1.01 | 7.96 |
| Cl2 | ³⁵Cl | -14.25 ± 0.91 | 8.19 |
| Zr1 | ⁹¹Zr | +8.71 ± 0.21 | 1.83, 2.43 |

## ZrCl4, a competing phase

Within 0.02 Å its space group is P2/c, and its cell of 10 atoms has these vectors in Å, which fix x, y and z: a₁ = (-2.0404, 0.0000, 5.8683); a₂ = (6.3052, 0.0000, 0.0078); a₃ = (0.0000, 7.3409, 0.0000). Each atom's number in VASP's tables for this cell (a supercell has its own), its site and its fractional coordinates are:

```
  1 Cl1   0.01406 0.24289 0.36838
  2 Cl2   0.49754 0.73094 0.89063
  3 Cl2   0.50246 0.26906 0.10937
  4 Cl1   0.98594 0.75711 0.63162
  5 Cl2   0.00246 0.26906 0.89063
  6 Cl1   0.51406 0.24289 0.63162
  7 Cl1   0.48594 0.75711 0.36838
  8 Cl2   0.99754 0.73094 0.10937
  9 Zr1   0.75000 0.50000 0.83285
 10 Zr1   0.25000 0.50000 0.16715
```

| Site | Atoms in the cell | Neighbours (within 1.2 times either atom's nearest, as they are or scaled by covalent radii, with no atom but hydrogen between; a cation among anions lists only those) |
| --- | --- | --- |
| Cl1 | 4 | 1 Zr at 2.32 Å |
| Cl2 | 4 | 2 Zr at 2.50–2.67 Å |
| Zr1 | 2 | 6 Cl at 2.32–2.67 Å |

The main run is in r²SCAN, on a 4×4×3 mesh of k-points. Its settings, its last cycles and its gradients are:

```
ENCUT = 600
LASPH = True
EDIFF = 2e-06
ISMEAR = 0
SIGMA = 0.03
METAGGA = R2SCAN
LEFG = True

       N       E                     dE             d eps       ncg     rms          rms(c)
DAV:   6    -0.118359963227E+03    0.13564E-04   -0.26236E-04  2384   0.747E-02    0.204E-02
DAV:   7    -0.118359957095E+03    0.61322E-05   -0.13435E-05  2352   0.276E-02    0.147E-02
DAV:   8    -0.118359956512E+03    0.58290E-06   -0.87340E-06  2038   0.141E-02
   1 F= -.11835996E+03 E0= -.11835996E+03  d E =-.139257E-15

Electric field gradients (V/A^2)
---------------------------------------------------------------------
 ion       V_xx      V_yy      V_zz      V_xy      V_xz      V_yz
---------------------------------------------------------------------
   1      -4.278     3.031     1.247   -18.208     4.183   -25.326
   2      11.364   -16.346     4.983   -15.639   -31.897   -46.416
   3      11.364   -16.346     4.983   -15.639   -31.897   -46.416
   4      -4.278     3.031     1.247   -18.208     4.183   -25.326
   5      11.364   -16.346     4.983    15.639   -31.897    46.416
   6      -4.278     3.031     1.247    18.208     4.183    25.326
   7      -4.278     3.031     1.247    18.208     4.183    25.326
   8      11.364   -16.346     4.983    15.639   -31.897    46.416
   9      -6.385    12.477    -6.092     0.000   -29.037     0.000
  10      -6.385    12.477    -6.092     0.000   -29.037    -0.000
```

For an error bar it is repeated in LAK, on a 4×4×3 mesh of k-points. Its settings, its last cycles and its gradients are:

```
ENCUT = 600
LASPH = True
EDIFF = 2e-06
ISMEAR = 0
SIGMA = 0.03
METAGGA = LAK
LEFG = True

       N       E                     dE             d eps       ncg     rms          rms(c)
DAV:   7     0.114656302881E+02   -0.12955E-04   -0.74267E-05  2736   0.504E-02    0.236E-02
DAV:   8     0.114656406372E+02    0.10349E-04   -0.53087E-06  1734   0.204E-02    0.811E-03
DAV:   9     0.114656418920E+02    0.12549E-05   -0.65275E-06  1840   0.133E-02
   1 F= 0.11465642E+02 E0= 0.11465642E+02  d E =-.334321E-28

Electric field gradients (V/A^2)
---------------------------------------------------------------------
 ion       V_xx      V_yy      V_zz      V_xy      V_xz      V_yz
---------------------------------------------------------------------
   1      -4.498     3.207     1.290   -19.243     5.797   -26.375
   2      11.578   -16.006     4.428   -14.076   -31.163   -43.855
   3      11.578   -16.006     4.428   -14.076   -31.163   -43.855
   4      -4.498     3.207     1.290   -19.243     5.797   -26.375
   5      11.578   -16.006     4.428    14.076   -31.163    43.855
   6      -4.498     3.207     1.290    19.243     5.797    26.375
   7      -4.498     3.207     1.290    19.243     5.797    26.375
   8      11.578   -16.006     4.428    14.076   -31.163    43.855
   9      -7.370    12.912    -5.541     0.000   -26.052     0.000
  10      -7.370    12.912    -5.541     0.000   -26.052    -0.000
```

At Zr1, atom 9 of the table, the tensor's principal values are 12.48, 22.80 and -35.28 V/Å². As 1 V/Å² is 10²⁰ V/m², Vzz = -3.528×10²¹ V/m², and η = |1.248 − (2.280)|/3.528 = 0.29. Its coupling is C_Q = eQVzz/h = 0.02418 × (-176) × (-3.528) = 15.012 MHz.

| Site | Atoms | Vzz (10²¹ V/m²) | η |
| --- | --- | --- | --- |
| Cl1 | 4 | +3.439 ± 0.228 | 0.63 ± 0.07 |
| Cl2 | 4 | -6.685 ± 0.333 | 0.50 ± 0.02 |
| Zr1 | 2 | -3.528 ± 0.275 | 0.29 ± 0.09 |

| Site | Nucleus | C_Q (MHz) | Lines with no applied or hyperfine field (MHz) |
| --- | --- | --- | --- |
| Cl1 | ³⁵Cl | -6.79 ± 0.45 | 3.62 |
| Cl2 | ³⁵Cl | +13.21 ± 0.66 | 6.87 |
| Zr1 | ⁹¹Zr | +15.01 ± 1.17 | 2.45, 4.43 |

## ZrNCl, a competing phase

Within 0.02 Å its space group is R-3m, and its cell of 6 atoms has these vectors in Å, which fix x, y and z: a₁ = (-3.6045, 0.0000, 0.0000); a₂ = (1.8022, -3.1216, 0.0000); a₃ = (1.8022, 1.0405, 9.2267). Each atom's number in VASP's tables for this cell (a supercell has its own), its site and its fractional coordinates are:

```
  1 N1    0.60476 0.80238 0.40714
  2 N1    0.39524 0.19762 0.59286
  3 Cl1   0.22487 0.61244 0.83731
  4 Cl1   0.77513 0.38757 0.16270
  5 Zr1   0.76138 0.88069 0.64208
  6 Zr1   0.23862 0.11931 0.35793
```

| Site | Atoms in the cell | Neighbours (within 1.2 times either atom's nearest, as they are or scaled by covalent radii, with no atom but hydrogen between; a cation among anions lists only those) |
| --- | --- | --- |
| N1 | 2 | 4 Zr at 2.13–2.17 Å; 3 Cl at 3.07 Å |
| Cl1 | 2 | 3 Zr at 2.75 Å; 3 N at 3.07 Å |
| Zr1 | 2 | 4 N at 2.13–2.17 Å; 3 Cl at 2.75 Å |

The main run is in r²SCAN, on a 8×7×3 mesh of k-points. Its settings, its last cycles and its gradients are:

```
ENCUT = 600
LASPH = True
EDIFF = 1.2e-06
ISMEAR = 0
SIGMA = 0.03
METAGGA = R2SCAN
LEFG = True

       N       E                     dE             d eps       ncg     rms          rms(c)
DAV:  10    -0.923268763964E+02    0.32959E-05   -0.14642E-05  7872   0.346E-02    0.895E-03
DAV:  11    -0.923268748379E+02    0.15585E-05   -0.86461E-06  7224   0.205E-02    0.190E-03
DAV:  12    -0.923268751719E+02   -0.33400E-06   -0.67351E-07  4760   0.905E-03
   1 F= -.92326875E+02 E0= -.92326875E+02  d E =-.213393E-31

Electric field gradients (V/A^2)
---------------------------------------------------------------------
 ion       V_xx      V_yy      V_zz      V_xy      V_xz      V_yz
---------------------------------------------------------------------
   1       2.959     2.961    -5.920     0.002    -0.000    -0.000
   2       2.958     2.959    -5.916     0.001    -0.000    -0.000
   3      -7.060    -7.062    14.122    -0.002     0.001     0.001
   4      -7.060    -7.062    14.122    -0.002     0.001     0.001
   5     -24.919   -24.916    49.836     0.001    -0.000    -0.000
   6     -24.920   -24.917    49.837     0.001    -0.000    -0.000
```

For an error bar it is repeated in LAK, on a 8×7×3 mesh of k-points. Its settings, its last cycles and its gradients are:

```
ENCUT = 600
LASPH = True
EDIFF = 1.2e-06
ISMEAR = 0
SIGMA = 0.03
METAGGA = LAK
LEFG = True

       N       E                     dE             d eps       ncg     rms          rms(c)
DAV:   9    -0.259530208871E+00   -0.20377E-05   -0.36641E-05  7456   0.547E-02    0.958E-03
DAV:  10    -0.259526715470E+00    0.34934E-05   -0.10655E-05  6864   0.286E-02    0.592E-03
DAV:  11    -0.259526213924E+00    0.50155E-06   -0.22041E-06  5192   0.159E-02
   1 F= -.25952621E+00 E0= -.25952621E+00  d E =-.288134E-12

Electric field gradients (V/A^2)
---------------------------------------------------------------------
 ion       V_xx      V_yy      V_zz      V_xy      V_xz      V_yz
---------------------------------------------------------------------
   1       3.012     3.014    -6.026     0.002    -0.000    -0.000
   2       3.010     3.012    -6.022     0.001    -0.000    -0.000
   3      -6.543    -6.546    13.089    -0.002     0.001     0.001
   4      -6.543    -6.546    13.089    -0.002     0.001     0.001
   5     -23.338   -23.335    46.673     0.001    -0.000    -0.000
   6     -23.339   -23.335    46.674     0.001    -0.000    -0.000
```

At Zr1, atom 5 of the table, the tensor's principal values are -24.92, -24.92 and 49.84 V/Å². As 1 V/Å² is 10²⁰ V/m², Vzz = 4.984×10²¹ V/m², and η = |-2.492 − (-2.492)|/4.984 = 0.00. Its coupling is C_Q = eQVzz/h = 0.02418 × (-176) × (4.984) = -21.209 MHz.

| Site | Atoms | Vzz (10²¹ V/m²) | η |
| --- | --- | --- | --- |
| N1 | 2 | -0.592 ± 0.011 | 0.00 ± <0.01 |
| Cl1 | 2 | +1.412 ± 0.103 | 0.00 ± <0.01 |
| Zr1 | 2 | +4.984 ± 0.316 | 0.00 ± <0.01 |

| Site | Nucleus | C_Q (MHz) | Lines with no applied or hyperfine field (MHz) |
| --- | --- | --- | --- |
| N1 | ¹⁴N | -0.292 ± 0.005 | 0.219, 0.219 |
| Cl1 | ³⁵Cl | -2.79 ± 0.20 | 1.39 |
| Zr1 | ⁹¹Zr | -21.21 ± 1.35 | 3.18, 6.36 |

## Pictures

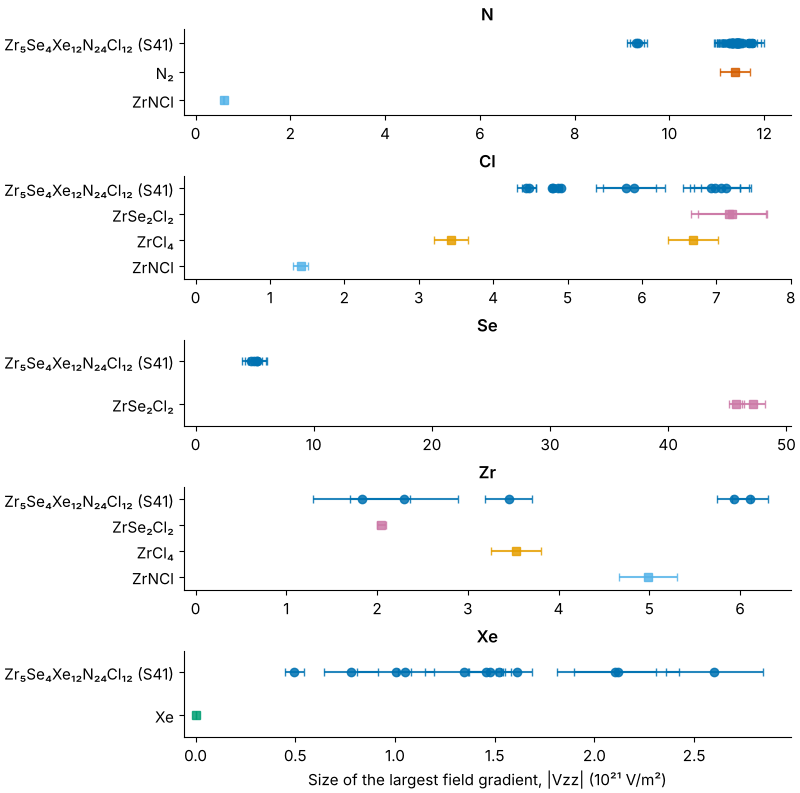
The size of the largest principal field gradient, |Vzz|, at each site of Zr5Se4Xe12N24Cl12 (S41), as circles, and of its competing phases, as squares, in VASP's r²SCAN. A bar is the change to LAK. Each element has its own scale.

## Wall times

Each is the whole time from the start to the converged result. Like runs can differ several times over from one machine to another.

```
VASP, r²SCAN, field gradients, Zr5Se4Xe12N24Cl12 (S41), 57 atoms, 600 eV, 3×2×2 k-points: 39.2 min on 16 virtual CPU cores (AMD EPYC)
VASP, LAK, field gradients, Zr5Se4Xe12N24Cl12 (S41), 57 atoms, 600 eV, 3×2×2 k-points: 25.2 min on 16 virtual CPU cores (AMD EPYC)
VASP, r²SCAN, field gradients, N2, 8 atoms, 600 eV, 4×4×4 k-points: 0.45 min on 16 virtual CPU cores (Intel(R) Xeon(R) Processor @ 2.80GHz)
VASP, LAK, field gradients, N2, 8 atoms, 600 eV, 4×4×4 k-points: 0.58 min on 16 virtual CPU cores (Intel(R) Xeon(R) Processor @ 2.80GHz)
VASP, r²SCAN, field gradients, Xe, 1 atoms, 600 eV, 7×7×7 k-points: 0.27 min on 16 virtual CPU cores (Intel(R) Xeon(R) Processor)
VASP, LAK, field gradients, Xe, 1 atoms, 600 eV, 7×7×7 k-points: 0.28 min on 16 virtual CPU cores (AMD EPYC)
VASP, r²SCAN, field gradients, ZrSe2Cl2, 10 atoms, 600 eV, 5×4×4 k-points: 2.0 min on 16 virtual CPU cores (Intel(R) Xeon(R) Processor @ 2.80GHz)
VASP, LAK, field gradients, ZrSe2Cl2, 10 atoms, 600 eV, 5×4×4 k-points: 1.7 min on 16 virtual CPU cores (AMD EPYC)
VASP, r²SCAN, field gradients, ZrCl4, 10 atoms, 600 eV, 4×4×3 k-points: 1.6 min on 16 virtual CPU cores (Intel(R) Xeon(R) Processor @ 2.80GHz)
VASP, LAK, field gradients, ZrCl4, 10 atoms, 600 eV, 4×4×3 k-points: 1.6 min on 16 virtual CPU cores (AMD EPYC)
VASP, r²SCAN, field gradients, ZrNCl, 6 atoms, 600 eV, 8×7×3 k-points: 1.4 min on 16 virtual CPU cores (AMD EPYC)
VASP, LAK, field gradients, ZrNCl, 6 atoms, 600 eV, 8×7×3 k-points: 1.0 min on 16 virtual CPU cores (Intel(R) Xeon(R) Processor)
```
